# The vibrations of Mg3TeI10

The nominal charges in Mg3TeI10 are Mg +2, Te +4 and I -1. These are the harmonic vibrations of its low states, in a learned interatomic potential.

## S1, at 0.0 meV/atom

Harmonic phonons, in a supercell of 56 atoms: the mean frequency is 3.13 THz and the highest 8.36 THz.
At the few wave vectors tested for instability, no mode lies below 0.3i THz.
On the mesh, 0.1% of the modes came out below 0.3i THz. Imaginary modes count as real in what follows.
The zero-point energy is 19.5 meV/atom. The vibrational free energy is -68.0 meV/atom at 300 K and -462.7 at 900 K, with entropies of 5.72 and 8.98 k per atom.

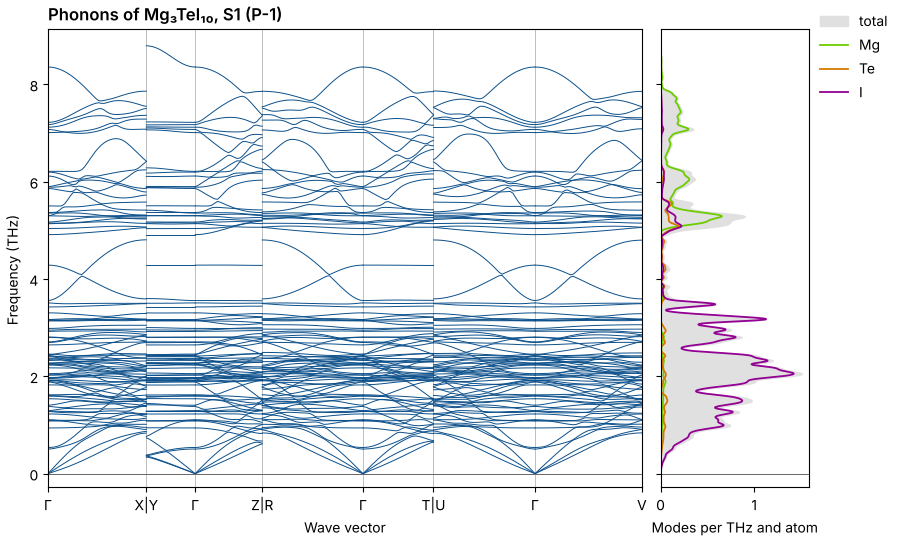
The phonon dispersion of S1, the lowest state, and its density of states by element, from finite displacements in a supercell of 448 atoms in the learned potential, with no splitting of longitudinal and transverse optical modes at Γ. No branch is imaginary. The top tenth of the frequency range, which ends near 8.8 THz at the zone boundary, above the highest mode at Γ, is 91% Mg by kinetic energy, and the lowest 15% of the modes are 90% I.

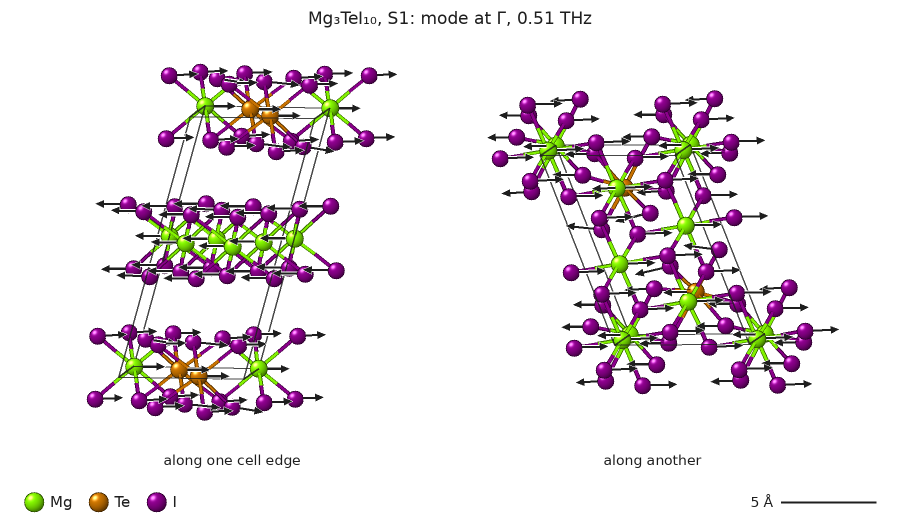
The lowest optical mode at Γ, in S1: 0.51 THz (17 cm⁻¹). By kinetic energy it is 87% I. The arrows give the atoms' displacements, much enlarged and seen along two edges of the cell. Those under 15% of the largest are left out.

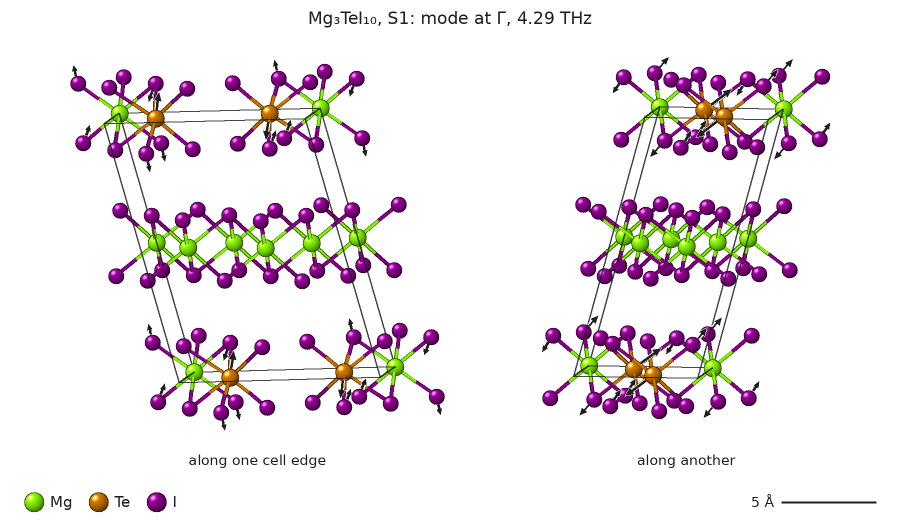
The mode at Γ in which Te carries most of the motion, in S1: 4.29 THz (143 cm⁻¹). By kinetic energy it is 66% Te and 34% I. The arrows give the atoms' displacements, much enlarged and seen along two edges of the cell. Those under 15% of the largest are left out.

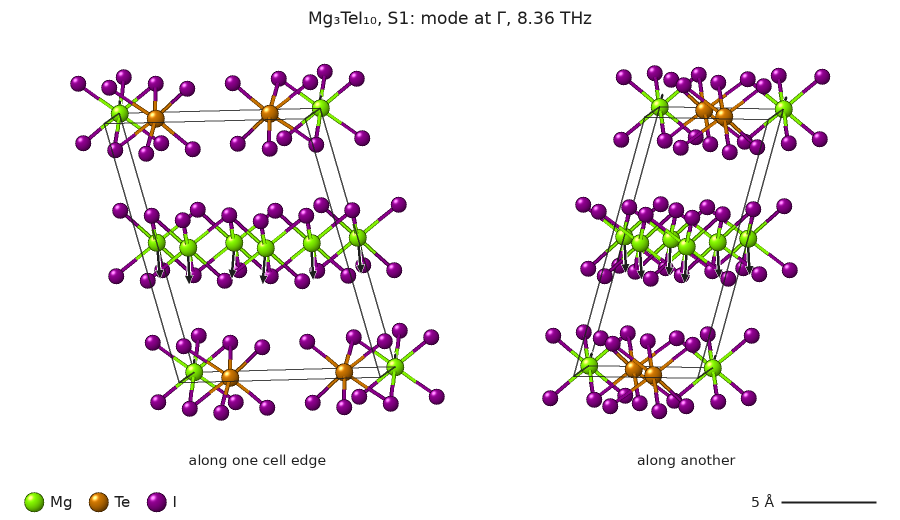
The highest mode at Γ, in S1: 8.36 THz (279 cm⁻¹). By kinetic energy it is 90% Mg. The arrows give the atoms' displacements, much enlarged and seen along two edges of the cell. Those under 15% of the largest are left out.

## S2, at +0.1 meV/atom

Harmonic phonons, in a supercell of 56 atoms: the mean frequency is 3.14 THz and the highest 8.37 THz.
At the few wave vectors tested for instability, no mode lies below 0.3i THz.
On the mesh, 0.1% of the modes came out below 0.3i THz. Imaginary modes count as real in what follows.
The zero-point energy is 19.5 meV/atom. The vibrational free energy is -67.6 meV/atom at 300 K and -461.5 at 900 K, with entropies of 5.70 and 8.96 k per atom.

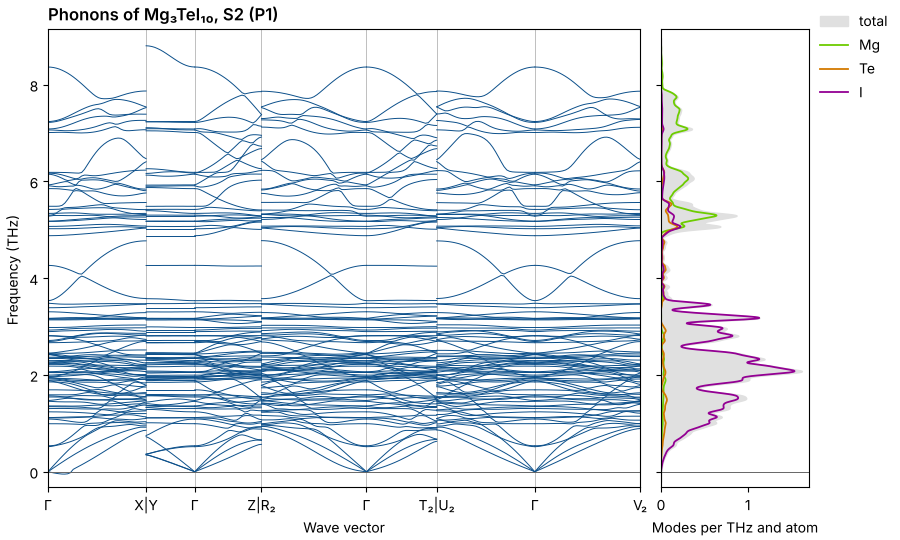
The phonon dispersion of S2, at +0.1 meV/atom, and its density of states by element, from finite displacements in a supercell of 448 atoms in the learned potential, with no splitting of longitudinal and transverse optical modes at Γ. No branch is imaginary by more than 0.1i THz. The top tenth of the frequency range, which ends near 8.8 THz at the zone boundary, is 91% Mg by kinetic energy, and the lowest 15% of the modes are 89% I.

## S3, at +0.2 meV/atom

Harmonic phonons, in a supercell of 56 atoms: the mean frequency is 3.14 THz and the highest 8.36 THz.
This small supercell only interpolates most wave vectors, so imaginary modes in it are weak evidence of instability. They came out at q = (0.5, 0.5, 0), 0.33i THz.
On the mesh, 0.1% of the modes came out below 0.3i THz. Imaginary modes count as real in what follows.
The zero-point energy is 19.5 meV/atom. The vibrational free energy is -67.7 meV/atom at 300 K and -461.7 at 900 K, with entropies of 5.70 and 8.96 k per atom.

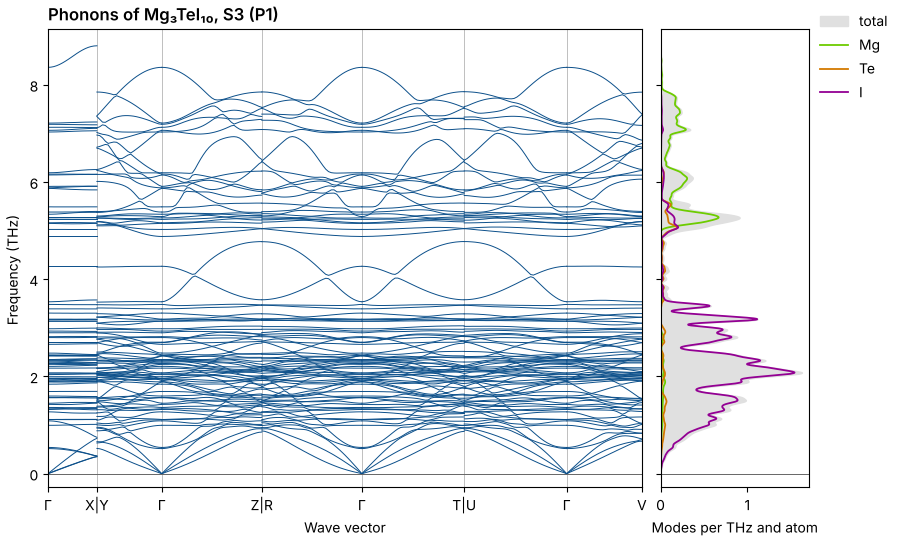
The phonon dispersion of S3, at +0.2 meV/atom, and its density of states by element, from finite displacements in a supercell of 448 atoms in the learned potential, with no splitting of longitudinal and transverse optical modes at Γ. No branch is imaginary. The search's smaller supercell had given 0.33i THz at q = (0.5, 0.5, 0), which this one doesn't bear out. The top tenth of the frequency range, which ends near 8.8 THz at the zone boundary, is 91% Mg by kinetic energy, and the lowest 15% of the modes are 89% I.
